# The electronic properties of each polymorph of K4TaNbVSbO12

The nominal charges in K4TaNbVSbO12 are K +1, Ta +5, Nb +5, V +5, Sb +5 and O -2. A search with a learned interatomic potential found its low states, of which a few were chosen to stand for the rest. The states were relaxed in DFT (VASP 6.6.1, r²SCAN+rVV10, PAW, a cutoff of 600 eV, no spin-orbit coupling and no U), keeping their symmetry. They were picked by the potential's energies, as the lowest states of the close polymorphs and of some unlike ones, with samples of the orderings, so some low states are left out. The relaxations used a coarser k-mesh than the final energies and bands. A structure is given by its space group, its conventional cell in Å and degrees, and one atom of each site, with its Wyckoff position and fractional coordinates. Wave vectors and meshes refer to the primitive cell that was calculated, which isn't always the one printed. An atom's neighbours are those within 1.2 times the distance of its nearest, with each distance scaled by the two atoms' covalent radii, and any within the sum of those radii.

The states, with their space group (at a looser tolerance than in the listed structures), their energy in meV per atom above the lowest in DFT and in the learned potential, their volume in Å³/atom, and their r²SCAN+rVV10 gap in eV:
S10 (an ordered state of polymorph S14), P1: 0.0, +0.9, 12.35, 2.56 (4.30 in the hybrid)
S14 (an ordered state), Cm: 0.0, +1.0, 12.35, 2.57 (4.32 in the hybrid)
S39 (an ordered state of polymorph S14), Cm: +0.1, +1.4, 12.35, 2.59 (4.34 in the hybrid)
S1 (an ordered state of polymorph S14), Pm: +1.0, 0.0, 12.39, 2.50 (4.21 in the hybrid)
F2-1 (one ordering of polymorph F2), P1: +20.4, +12.6, 13.30, 2.24 (4.09 in the hybrid)
S723 (an ordered state), P1: +21.7, +13.9, 13.40, 2.51 (4.31 in the hybrid)
F2-8 (an ordering of polymorph F2), P1: +21.8, +14.0, 13.27, 2.31 (4.24 in the hybrid)
F2-26 (an ordering of polymorph F2), P1: +22.7, +15.4, 13.30, 2.22 (4.04 in the hybrid)
F1-SQS (a special quasirandom structure of polymorph S14), P1: +24.0, +25.1, 12.39, 2.17 (3.90 in the hybrid)
F2-53 (an ordering of polymorph F2), P1: +24.0, +18.0, 13.26, 2.20 (3.96 in the hybrid)
F3-1 (one ordering of polymorph F3), P1: +24.9, +17.0, 13.27, 2.19 (4.11 in the hybrid)
F3-19 (an ordering of polymorph F3), P1: +26.3, +18.7, 13.21, 2.21 (4.11 in the hybrid)
F3-98 (an ordering of polymorph F3), P1: +28.1, +21.0, 13.23, 2.17 (4.09 in the hybrid)
F3-273 (an ordering of polymorph F3), P1: +31.3, +23.5, 13.32, 2.01 (3.93 in the hybrid)
S1607 (an ordered state), Cm: +31.4, +29.0, 12.95, 2.59 (4.42 in the hybrid)
S1735 (an ordered state), P1: +41.9, +36.9, 14.52, 2.26 (4.13 in the hybrid)
The hybrid's share of exact exchange is 1/ε∞. For S1, S723, F1-SQS, S1607, S1735, S14, S39, F2-1, F2-26, F2-53, F2-8, F3-1, F3-98, F3-19 and F3-273 it was taken from another low structure's ε∞. Any other ordering takes its framework's.

The polymorphs in DFT, with the static energy of the lowest state calculated for each, in meV per atom above the lowest of all and then against the competing mixture:
S14: 0.0, +18.1
F2: +20.4, +38.5
S723: +21.7, +39.8
F3: +24.9, +43.0
S1607: +31.4, +49.5
S1735: +41.9, +60.0
In static DFT K4TaNbVSbO12 lies 18.1 meV/atom above KNbO3, KVO3, KTaO3 and KSbO3, which are DFT's lowest mixture of the solids that the potential put in a mixture at any temperature. With the potential's free energies shifted by DFT, the lowest polymorph with DFT and its free energy above the products in meV per atom are S14 at +19.4 at 100 K, S14 at +23.1 at 300 K, S14 at +25.9 at 450 K, S14 at +28.7 at 600 K and S14 at +34.2 at 900 K. On that basis, at 100, 300, 450, 600 and 900 K K4TaNbVSbO12 is unstable, and would split into KNbO3, KSbO3, KTaO3 and KVO3.

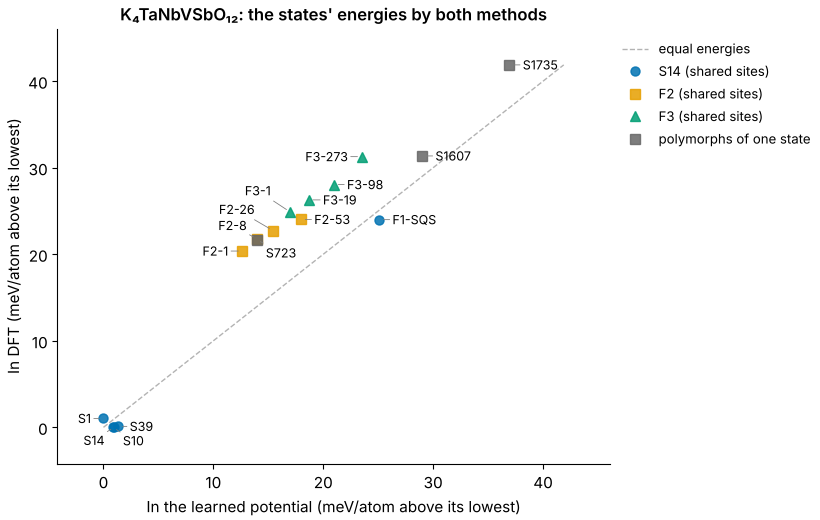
The static energies of the 16 states relaxed in r²SCAN+rVV10 against the learned potential's, by polymorph. DFT puts S10 lowest, and the potential's lowest of these, S1, 1.0 meV/atom above it. After a common shift the two differ by 3.7 meV/atom, as a root mean square.

## Each polymorph's properties

Each polymorph has its own properties, averaged over its own orderings and no others. An ordering's share is the potential's, for all the orderings that it stands for, times the Boltzmann factor of what DFT changes in the energy of its cell. Where one ordering's DFT energy is rough, its polymorph keeps the potential's shares, and DFT moves no weight. An error of 1 meV per atom in a large cell is several kT, so DFT's shares can fall on one ordering by chance, and the average under the potential's own shares follows in brackets. The spread is that over the orderings. The polymorphs' properties are for static structures, with no thermal expansion and no shift of the gap by vibrations.

Polymorph S14, from its one ordering with a weight in DFT, S39:
volume: 12.35 Å³/atom
r²SCAN+rVV10 gap: 2.588 eV
r²SCAN+rVV10 direct gap: 2.598 eV
gap in the hybrid: 4.342 eV
mean inverse hole mass: 0.61 per electron mass
mean inverse electron mass: 0.46 per electron mass

Polymorph F2 at 100 K: F2-1 97%, F2-8 3.4%. That is 1.1 effective orderings, and DFT moved 1.8% of the weight.
volume: 13.29 Å³/atom, spread 0.01 (13.29)
r²SCAN+rVV10 gap: 2.247 eV, spread 0.011 (2.248)
r²SCAN+rVV10 direct gap: 2.247 eV, spread 0.011 (2.248)
gap in the hybrid: 4.097 eV, spread 0.027 (4.100)
mean inverse hole mass: 0.60 per electron mass, spread 0.01 (0.60)
mean inverse electron mass: 0.19 per electron mass, spread 0.02 (0.19)

Polymorph F2 at 200 K: F2-1 76%, F2-8 20%, F2-26 3.7%. That is 1.6 effective orderings, and DFT moved 4.4% of the weight.
volume: 13.29 Å³/atom, spread 0.01 (13.29)
r²SCAN+rVV10 gap: 2.256 eV, spread 0.026 (2.259)
r²SCAN+rVV10 direct gap: 2.256 eV, spread 0.026 (2.259)
gap in the hybrid: 4.119 eV, spread 0.062 (4.127)
mean inverse hole mass: 0.60 per electron mass, spread 0.04 (0.60)
mean inverse electron mass: 0.17 per electron mass, spread 0.06 (0.16)

Polymorph F2 at 300 K: F2-1 55%, F2-8 30%, F2-26 12%, F2-53 3.4%. That is 2.5 effective orderings, and DFT moved 8.4% of the weight.
volume: 13.29 Å³/atom, spread 0.01 (13.28)
r²SCAN+rVV10 gap: 2.259 eV, spread 0.034 (2.266)
r²SCAN+rVV10 direct gap: 2.259 eV, spread 0.034 (2.266)
gap in the hybrid: 4.126 eV, spread 0.080 (4.142)
mean inverse hole mass: 0.59 per electron mass, spread 0.08 (0.61)
mean inverse electron mass: 0.16 per electron mass, spread 0.07 (0.15)

Polymorph F2 at 450 K: F2-1 35%, F2-8 34%, F2-26 22%, F2-53 10%. That is 3.4 effective orderings, and DFT moved 13% of the weight.
volume: 13.28 Å³/atom, spread 0.02 (13.28)
r²SCAN+rVV10 gap: 2.256 eV, spread 0.040 (2.266)
r²SCAN+rVV10 direct gap: 2.256 eV, spread 0.040 (2.266)
gap in the hybrid: 4.118 eV, spread 0.095 (4.144)
mean inverse hole mass: 0.56 per electron mass, spread 0.14 (0.60)
mean inverse electron mass: 0.16 per electron mass, spread 0.08 (0.15)

Polymorph F2 at 600 K: F2-8 32%, F2-26 27%, F2-1 25%, F2-53 15%. That is 3.8 effective orderings, and DFT moved 14% of the weight.
volume: 13.28 Å³/atom, spread 0.02 (13.28)
r²SCAN+rVV10 gap: 2.251 eV, spread 0.042 (2.262)
r²SCAN+rVV10 direct gap: 2.251 eV, spread 0.042 (2.262)
gap in the hybrid: 4.106 eV, spread 0.102 (4.135)
mean inverse hole mass: 0.54 per electron mass, spread 0.17 (0.59)
mean inverse electron mass: 0.17 per electron mass, spread 0.08 (0.15)

Polymorph F2 at 750 K: F2-8 31%, F2-26 30%, F2-1 20%, F2-53 20%. That is 3.8 effective orderings, and DFT moved 13% of the weight.
volume: 13.28 Å³/atom, spread 0.02 (13.28)
r²SCAN+rVV10 gap: 2.247 eV, spread 0.043 (2.258)
r²SCAN+rVV10 direct gap: 2.247 eV, spread 0.043 (2.258)
gap in the hybrid: 4.096 eV, spread 0.106 (4.125)
mean inverse hole mass: 0.52 per electron mass, spread 0.18 (0.57)
mean inverse electron mass: 0.17 per electron mass, spread 0.08 (0.16)

Polymorph F2 at 900 K: F2-26 31%, F2-8 29%, F2-53 23%, F2-1 17%. That is 3.8 effective orderings, and DFT moved 12% of the weight.
volume: 13.28 Å³/atom, spread 0.02 (13.28)
r²SCAN+rVV10 gap: 2.244 eV, spread 0.043 (2.255)
r²SCAN+rVV10 direct gap: 2.244 eV, spread 0.043 (2.255)
gap in the hybrid: 4.088 eV, spread 0.107 (4.115)
mean inverse hole mass: 0.50 per electron mass, spread 0.19 (0.56)
mean inverse electron mass: 0.17 per electron mass, spread 0.08 (0.16)

Polymorph F2 at 1050 K: F2-26 32%, F2-8 28%, F2-53 26%, F2-1 15%. That is 3.8 effective orderings, and DFT moved 11% of the weight.
volume: 13.28 Å³/atom, spread 0.02 (13.28)
r²SCAN+rVV10 gap: 2.242 eV, spread 0.043 (2.251)
r²SCAN+rVV10 direct gap: 2.242 eV, spread 0.043 (2.251)
gap in the hybrid: 4.081 eV, spread 0.108 (4.107)
mean inverse hole mass: 0.49 per electron mass, spread 0.20 (0.54)
mean inverse electron mass: 0.17 per electron mass, spread 0.08 (0.17)

Polymorph F2 at 1200 K: F2-26 32%, F2-53 28%, F2-8 26%, F2-1 13%. That is 3.7 effective orderings, and DFT moved 11% of the weight.
volume: 13.28 Å³/atom, spread 0.02 (13.28)
r²SCAN+rVV10 gap: 2.240 eV, spread 0.042 (2.249)
r²SCAN+rVV10 direct gap: 2.240 eV, spread 0.042 (2.249)
gap in the hybrid: 4.076 eV, spread 0.108 (4.100)
mean inverse hole mass: 0.48 per electron mass, spread 0.21 (0.53)
mean inverse electron mass: 0.18 per electron mass, spread 0.08 (0.17)

Polymorph F2 at 1500 K: F2-26 33%, F2-53 32%, F2-8 24%, F2-1 11%. That is 3.6 effective orderings, and DFT moved 9.4% of the weight.
volume: 13.28 Å³/atom, spread 0.02 (13.28)
r²SCAN+rVV10 gap: 2.238 eV, spread 0.042 (2.245)
r²SCAN+rVV10 direct gap: 2.238 eV, spread 0.042 (2.245)
gap in the hybrid: 4.069 eV, spread 0.108 (4.089)
mean inverse hole mass: 0.46 per electron mass, spread 0.21 (0.51)
mean inverse electron mass: 0.18 per electron mass, spread 0.08 (0.17)

Polymorph F2 at 1800 K: F2-53 35%, F2-26 32%, F2-8 23%, F2-1 10%. That is 3.5 effective orderings, and DFT moved 8.4% of the weight.
volume: 13.28 Å³/atom, spread 0.02 (13.28)
r²SCAN+rVV10 gap: 2.236 eV, spread 0.042 (2.242)
r²SCAN+rVV10 direct gap: 2.236 eV, spread 0.042 (2.242)
gap in the hybrid: 4.063 eV, spread 0.107 (4.080)
mean inverse hole mass: 0.45 per electron mass, spread 0.22 (0.49)
mean inverse electron mass: 0.18 per electron mass, spread 0.07 (0.18)

Polymorph S723, which is taken as one ordered structure:
volume: 13.40 Å³/atom
r²SCAN+rVV10 gap: 2.508 eV
r²SCAN+rVV10 direct gap: 2.508 eV
gap in the hybrid: 4.314 eV
mean inverse hole mass: 0.55 per electron mass
mean inverse electron mass: 0.19 per electron mass

Polymorph F3 at 100 K: F3-1 98%, F3-19 1.8%. That is 1.0 effective orderings, and DFT moved 1.6% of the weight.
volume: 13.27 Å³/atom, spread 0.01 (13.27)
r²SCAN+rVV10 gap: 2.191 eV, spread 0.003 (2.190)
r²SCAN+rVV10 direct gap: 2.199 eV, spread 0.002 (2.198)
gap in the hybrid: 4.106 eV, spread 0.000 (4.106)
mean inverse hole mass: 0.24 per electron mass, spread 0.01 (0.24)
mean inverse electron mass: 0.05 per electron mass, spread 0.00 (0.05)

Polymorph F3 at 200 K: F3-1 82%, F3-19 18%. That is 1.4 effective orderings, and DFT moved 12% of the weight.
volume: 13.26 Å³/atom, spread 0.02 (13.27)
r²SCAN+rVV10 gap: 2.194 eV, spread 0.009 (2.192)
r²SCAN+rVV10 direct gap: 2.201 eV, spread 0.006 (2.199)
gap in the hybrid: 4.106 eV, spread 0.001 (4.106)
mean inverse hole mass: 0.23 per electron mass, spread 0.02 (0.24)
mean inverse electron mass: 0.05 per electron mass, spread 0.01 (0.05)

Polymorph F3 at 300 K: F3-1 63%, F3-19 33%, F3-98 4.2%. That is 2.0 effective orderings, and DFT moved 17% of the weight.
volume: 13.25 Å³/atom, spread 0.03 (13.26)
r²SCAN+rVV10 gap: 2.197 eV, spread 0.012 (2.195)
r²SCAN+rVV10 direct gap: 2.203 eV, spread 0.009 (2.201)
gap in the hybrid: 4.105 eV, spread 0.004 (4.106)
mean inverse hole mass: 0.23 per electron mass, spread 0.02 (0.23)
mean inverse electron mass: 0.04 per electron mass, spread 0.01 (0.04)

Polymorph F3 at 450 K: F3-19 42%, F3-1 40%, F3-98 17%. That is 2.7 effective orderings, and DFT moved 17% of the weight.
volume: 13.24 Å³/atom, spread 0.03 (13.25)
r²SCAN+rVV10 gap: 2.197 eV, spread 0.018 (2.197)
r²SCAN+rVV10 direct gap: 2.201 eV, spread 0.015 (2.202)
gap in the hybrid: 4.102 eV, spread 0.011 (4.104)
mean inverse hole mass: 0.22 per electron mass, spread 0.02 (0.22)
mean inverse electron mass: 0.04 per electron mass, spread 0.01 (0.04)

Polymorph F3 at 600 K: F3-19 41%, F3-98 30%, F3-1 27%, F3-273 1.7%. That is 3.0 effective orderings, and DFT moved 14% of the weight.
volume: 13.23 Å³/atom, spread 0.03 (13.24)
r²SCAN+rVV10 gap: 2.192 eV, spread 0.029 (2.193)
r²SCAN+rVV10 direct gap: 2.197 eV, spread 0.024 (2.199)
gap in the hybrid: 4.098 eV, spread 0.023 (4.099)
mean inverse hole mass: 0.22 per electron mass, spread 0.02 (0.22)
mean inverse electron mass: 0.04 per electron mass, spread 0.01 (0.04)

Polymorph F3 at 750 K: F3-98 40%, F3-19 37%, F3-1 19%, F3-273 4.4%. That is 3.0 effective orderings, and DFT moved 14% of the weight.
volume: 13.23 Å³/atom, spread 0.03 (13.24)
r²SCAN+rVV10 gap: 2.184 eV, spread 0.041 (2.185)
r²SCAN+rVV10 direct gap: 2.190 eV, spread 0.034 (2.191)
gap in the hybrid: 4.091 eV, spread 0.036 (4.091)
mean inverse hole mass: 0.22 per electron mass, spread 0.02 (0.22)
mean inverse electron mass: 0.04 per electron mass, spread 0.01 (0.04)

Polymorph F3 at 900 K: F3-98 45%, F3-19 33%, F3-1 14%, F3-273 8.2%. That is 3.0 effective orderings, and DFT moved 12% of the weight.
volume: 13.24 Å³/atom, spread 0.03 (13.24)
r²SCAN+rVV10 gap: 2.176 eV, spread 0.051 (2.175)
r²SCAN+rVV10 direct gap: 2.183 eV, spread 0.042 (2.182)
gap in the hybrid: 4.084 eV, spread 0.047 (4.081)
mean inverse hole mass: 0.22 per electron mass, spread 0.02 (0.22)
mean inverse electron mass: 0.04 per electron mass, spread 0.02 (0.04)

Polymorph F3 at 1050 K: F3-98 47%, F3-19 29%, F3-273 13%, F3-1 11%. That is 3.0 effective orderings, and DFT moved 11% of the weight.
volume: 13.24 Å³/atom, spread 0.04 (13.24)
r²SCAN+rVV10 gap: 2.167 eV, spread 0.060 (2.164)
r²SCAN+rVV10 direct gap: 2.176 eV, spread 0.050 (2.173)
gap in the hybrid: 4.075 eV, spread 0.056 (4.071)
mean inverse hole mass: 0.22 per electron mass, spread 0.02 (0.22)
mean inverse electron mass: 0.04 per electron mass, spread 0.02 (0.05)

Polymorph F3 at 1200 K: F3-98 48%, F3-19 26%, F3-273 17%, F3-1 8.8%. That is 3.0 effective orderings, and DFT moved 9.4% of the weight.
volume: 13.24 Å³/atom, spread 0.04 (13.25)
r²SCAN+rVV10 gap: 2.158 eV, spread 0.068 (2.153)
r²SCAN+rVV10 direct gap: 2.168 eV, spread 0.055 (2.164)
gap in the hybrid: 4.067 eV, spread 0.064 (4.062)
mean inverse hole mass: 0.22 per electron mass, spread 0.02 (0.22)
mean inverse electron mass: 0.05 per electron mass, spread 0.02 (0.05)

Polymorph F3 at 1500 K: F3-98 47%, F3-273 26%, F3-19 21%, F3-1 6.2%. That is 3.0 effective orderings, and DFT moved 7.7% of the weight.
volume: 13.25 Å³/atom, spread 0.04 (13.26)
r²SCAN+rVV10 gap: 2.141 eV, spread 0.077 (2.135)
r²SCAN+rVV10 direct gap: 2.155 eV, spread 0.063 (2.149)
gap in the hybrid: 4.052 eV, spread 0.073 (4.045)
mean inverse hole mass: 0.22 per electron mass, spread 0.02 (0.22)
mean inverse electron mass: 0.05 per electron mass, spread 0.02 (0.05)

Polymorph F3 at 1800 K: F3-98 44%, F3-273 34%, F3-19 18%, F3-1 4.6%. That is 2.9 effective orderings, and DFT moved 6.4% of the weight.
volume: 13.26 Å³/atom, spread 0.04 (13.26)
r²SCAN+rVV10 gap: 2.127 eV, spread 0.082 (2.120)
r²SCAN+rVV10 direct gap: 2.143 eV, spread 0.067 (2.137)
gap in the hybrid: 4.038 eV, spread 0.079 (4.031)
mean inverse hole mass: 0.22 per electron mass, spread 0.02 (0.23)
mean inverse electron mass: 0.06 per electron mass, spread 0.03 (0.06)

Polymorph S1607, which is taken as one ordered structure:
volume: 12.95 Å³/atom
r²SCAN+rVV10 gap: 2.587 eV
r²SCAN+rVV10 direct gap: 2.587 eV
gap in the hybrid: 4.423 eV
mean inverse hole mass: 0.48 per electron mass
mean inverse electron mass: 0.30 per electron mass

Polymorph S1735, which is taken as one ordered structure:
volume: 14.52 Å³/atom
r²SCAN+rVV10 gap: 2.260 eV
r²SCAN+rVV10 direct gap: 2.265 eV
gap in the hybrid: 4.128 eV
mean inverse hole mass: 0.56 per electron mass
mean inverse electron mass: 0.30 per electron mass

The average r²SCAN+rVV10 gap of polymorph F2 at 300 K, as each ordering's share times its value:
F2-1: 0.5472 × 2.245 = 1.2282
F2-8: 0.3005 × 2.308 = 0.6936
F2-26: 0.1178 × 2.217 = 0.2612
F2-53: 0.0344 × 2.202 = 0.0758
The sum is 2.2588 over shares of 0.9999, which gives 2.259 eV.

The average r²SCAN+rVV10 gap of polymorph F2 at 900 K, as each ordering's share times its value:
F2-26: 0.3106 × 2.217 = 0.6886
F2-8: 0.2892 × 2.308 = 0.6675
F2-53: 0.2329 × 2.202 = 0.5129
F2-1: 0.1672 × 2.245 = 0.3753
The sum is 2.2442 over shares of 0.9999, which gives 2.244 eV.

The average r²SCAN+rVV10 gap of polymorph F3 at 300 K, as each ordering's share times its value:
F3-1: 0.6284 × 2.190 = 1.3763
F3-19: 0.3291 × 2.214 = 0.7285
F3-98: 0.0424 × 2.173 = 0.0921
The sum is 2.1969 over shares of 0.9999, which gives 2.197 eV.

The average r²SCAN+rVV10 gap of polymorph F3 at 900 K, as each ordering's share times its value:
F3-98: 0.4469 × 2.173 = 0.9712
F3-19: 0.3307 × 2.214 = 0.7320
F3-1: 0.1399 × 2.190 = 0.3064
F3-273: 0.0825 × 2.014 = 0.1661
The sum is 2.1758 over shares of 1.0000, which gives 2.176 eV.

The mean density of states of polymorph S14 at 300 K, per eV and atom, every 0.2 eV from -8 eV, with each ordering's valence top or Fermi level at 0:
0.00 0.00 0.00 0.00 0.00 0.00 0.00 0.00 0.00 0.00 0.02 0.29 0.48 0.39 0.26 0.15 0.29 0.25 0.44 0.46 0.55 0.69 0.67 0.79 0.80 0.72 0.81 0.74 0.58 0.57 0.45 0.59 0.81 0.94 1.13 1.18 0.76 0.65 0.44 0.42 0.17 0.01 0.00 0.00 0.00 0.00 0.00 0.00 0.00 0.00 0.00 0.00 0.02 0.28 0.36 0.42 0.42 0.23 0.34 0.23 0.31 0.46 0.32 0.22 0.14 0.25 0.74 0.61 0.14 0.12 0.11 0.14 0.08 0.04 0.02 0.01 0.07 0.14 0.15 0.16 0.16 0.17 0.12 0.10 0.12 0.26 0.35 0.27 0.38 0.48 0.47 0.47

The mean density of states of polymorph S14 at 900 K, per eV and atom, every 0.2 eV from -8 eV, with each ordering's valence top or Fermi level at 0:
0.00 0.00 0.00 0.00 0.00 0.00 0.00 0.00 0.00 0.00 0.02 0.29 0.48 0.39 0.26 0.15 0.29 0.25 0.44 0.46 0.55 0.69 0.67 0.79 0.80 0.72 0.81 0.74 0.58 0.57 0.45 0.59 0.81 0.94 1.13 1.18 0.76 0.65 0.44 0.42 0.17 0.01 0.00 0.00 0.00 0.00 0.00 0.00 0.00 0.00 0.00 0.00 0.02 0.28 0.36 0.42 0.42 0.23 0.34 0.23 0.31 0.46 0.32 0.22 0.14 0.25 0.74 0.61 0.14 0.12 0.11 0.14 0.08 0.04 0.02 0.01 0.07 0.14 0.15 0.16 0.16 0.17 0.12 0.10 0.12 0.26 0.35 0.27 0.38 0.48 0.47 0.47

The mean density of states of polymorph F2 at 300 K, per eV and atom, every 0.2 eV from -8 eV, with each ordering's valence top or Fermi level at 0:
0.05 0.01 0.00 0.00 0.00 0.00 0.00 0.00 0.01 0.06 0.13 0.16 0.32 0.42 0.30 0.17 0.19 0.38 0.49 0.48 0.58 0.65 0.63 0.69 0.85 0.85 0.70 0.59 0.60 0.69 0.72 0.82 0.90 0.90 1.11 1.12 0.79 0.51 0.40 0.25 0.04 0.00 0.00 0.00 0.00 0.00 0.00 0.00 0.00 0.00 0.00 0.08 0.17 0.01 0.01 0.16 0.21 0.31 0.32 0.36 0.36 0.36 0.45 0.54 0.47 0.55 0.54 0.54 0.41 0.12 0.03 0.02 0.01 0.06 0.06 0.10 0.11 0.10 0.15 0.18 0.22 0.25 0.33 0.38 0.36 0.38 0.40 0.43 0.41

The mean density of states of polymorph F2 at 900 K, per eV and atom, every 0.2 eV from -8 eV, with each ordering's valence top or Fermi level at 0:
0.07 0.01 0.01 0.01 0.00 0.00 0.00 0.00 0.01 0.05 0.13 0.18 0.30 0.44 0.30 0.20 0.20 0.36 0.53 0.49 0.59 0.67 0.64 0.70 0.82 0.81 0.70 0.59 0.61 0.69 0.72 0.81 0.90 0.95 1.11 1.06 0.78 0.48 0.37 0.27 0.07 0.00 0.00 0.00 0.00 0.00 0.00 0.00 0.00 0.00 0.00 0.10 0.15 0.01 0.02 0.19 0.23 0.32 0.35 0.40 0.37 0.34 0.44 0.47 0.43 0.54 0.51 0.54 0.43 0.14 0.03 0.03 0.01 0.06 0.07 0.11 0.13 0.13 0.15 0.19 0.21 0.24 0.31 0.37 0.36 0.38 0.41 0.43 0.40

The mean density of states of polymorph F3 at 300 K, per eV and atom, every 0.2 eV from -8 eV, with each ordering's valence top or Fermi level at 0:
0.08 0.01 0.00 0.00 0.00 0.00 0.00 0.00 0.00 0.01 0.13 0.36 0.34 0.28 0.17 0.29 0.42 0.32 0.42 0.59 0.68 0.69 0.72 0.77 0.73 0.75 0.71 0.63 0.58 0.58 0.70 0.83 0.90 0.88 0.99 1.03 0.73 0.49 0.34 0.31 0.14 0.01 0.00 0.00 0.00 0.00 0.00 0.00 0.00 0.00 0.01 0.13 0.06 0.17 0.15 0.13 0.16 0.39 0.44 0.37 0.31 0.33 0.39 0.42 0.51 0.56 0.56 0.42 0.35 0.14 0.01 0.00 0.01 0.04 0.05 0.10 0.15 0.15 0.16 0.15 0.21 0.27 0.29 0.31 0.37 0.42 0.42 0.42

The mean density of states of polymorph F3 at 900 K, per eV and atom, every 0.2 eV from -8 eV, with each ordering's valence top or Fermi level at 0:
0.06 0.05 0.03 0.00 0.00 0.00 0.00 0.00 0.00 0.01 0.10 0.32 0.35 0.31 0.22 0.35 0.37 0.31 0.41 0.57 0.67 0.68 0.74 0.75 0.74 0.74 0.69 0.61 0.58 0.63 0.68 0.80 0.90 0.88 0.97 1.02 0.75 0.50 0.34 0.34 0.15 0.01 0.00 0.00 0.00 0.00 0.00 0.00 0.00 0.00 0.02 0.12 0.06 0.19 0.14 0.15 0.24 0.39 0.36 0.31 0.35 0.32 0.35 0.42 0.49 0.54 0.56 0.39 0.36 0.21 0.03 0.01 0.01 0.04 0.07 0.11 0.13 0.13 0.13 0.15 0.22 0.28 0.29 0.31 0.36 0.42 0.42 0.42

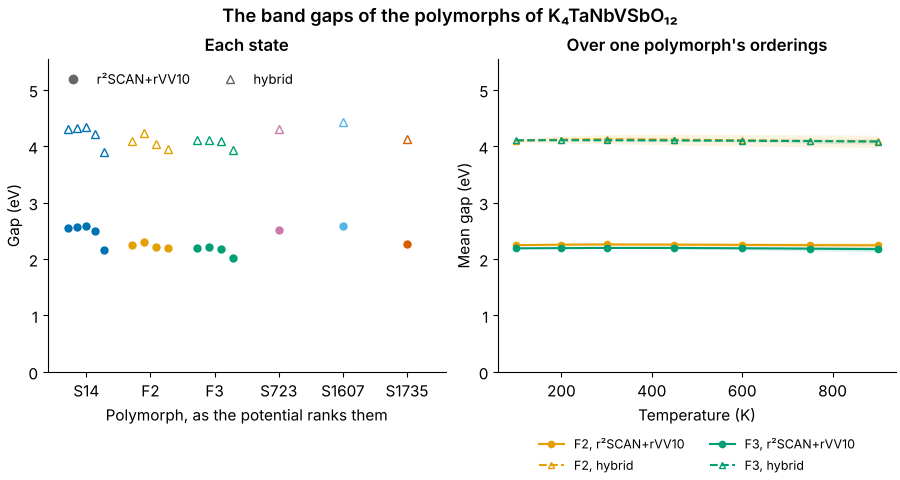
Left, the gaps of each polymorph's states that have DFT, with the hybrid's as triangles; in r²SCAN+rVV10 S14 has 2.17 to 2.59 eV, counting the cell that began quasirandom. Right, each polymorph with shared sites averaged over its own static orderings alone, with their spread shaded. In r²SCAN+rVV10 F2 has 2.26 eV at 300 K and 2.24 at 900 K; F3 has 2.20 eV at 300 K and 2.18 at 900 K.

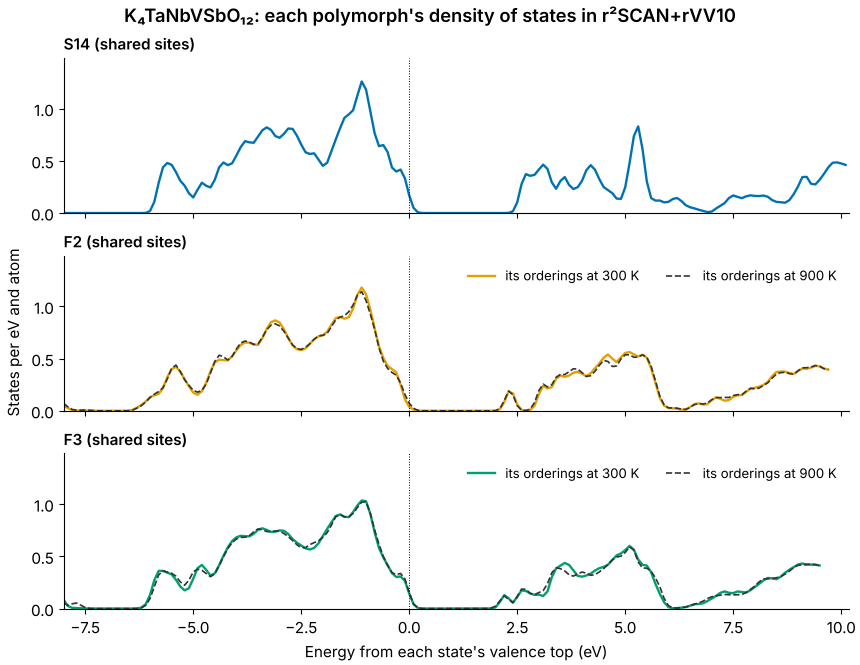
The density of states of S14, F2 and F3, the lowest 3 polymorphs in the potential at 300 K that have DFT. F2 and F3 are each averaged over its own static orderings, as weighted at 300 and 900 K. Each state's valence top is put at 0, and each is smeared by 0.1 eV.
